# Phonon polaritons: Rb3Sb5Br28, polymorph S1

The nominal charges in Rb3Sb5Br28 are Rb +1, Sb +5 and Br -1.

The modes are from r²SCAN+rVV10, and the response to a field from r²SCAN, in our DFT code.

Light and a polar vibration of the same frequency mix into a phonon polariton. Its wave vector is k = 2πν√ε(ν), where ε(ν) is ε∞ plus each mode's S/(ν₀² − ν²). The strengths S follow from the Born charges and the modes, and are printed in the log of the infrared spectrum.

With ε∞ of 4.489, 4.206 and 4.308 along x, y and z, and without damping, these give the following. A dash marks a negative permittivity, at which no wave travels. Only the diagonal is used, which is approximate in a crystal of this low symmetry.

| cm⁻¹ | ε xx | ε yy | ε zz | k/2π along x, y, z's fields (cm⁻¹) |
| --- | --- | --- | --- | --- |
| 5.4 | 7.93 | 6.31 | 7.27 | 15 14 15 |
| 10.4 | 8.05 | 6.37 | 7.60 | 30 26 29 |
| 15.4 | 8.29 | 6.48 | 7.92 | 44 39 43 |
| 20.4 | 9.04 | 6.81 | 7.07 | 61 53 54 |
| 25.4 | 7.65 | 4.13 | 6.20 | 70 52 63 |
| 30.4 | 7.89 | 7.30 | 9.80 | 85 82 95 |
| 35.4 | 0.26 | 2.89 | 3.66 | 18 60 68 |
| 40.4 | 11.80 | 7.36 | 6.60 | 139 110 104 |
| 45.4 | -2176.41 | -1276.37 | 6.13 | – – 112 |
| 50.4 | 3.58 | 8.95 | 5.49 | 95 151 118 |
| 55.4 | 8.70 | 7.29 | 20.47 | 163 150 251 |
| 60.4 | 10.99 | -138.86 | 3.84 | 200 – 118 |
| 65.4 | 6.05 | 4.25 | 3.03 | 161 135 114 |
| 70.4 | 3.05 | 4.37 | 4.38 | 123 147 147 |
| 75.4 | 7.68 | 8.44 | 7.63 | 209 219 208 |
| 80.4 | 4.80 | 5.09 | 4.57 | 176 181 172 |
| 85.4 | 20.42 | 7.08 | 9.04 | 386 227 257 |
| 90.4 | 29.98 | 50.45 | 8.35 | 495 642 261 |
| 95.4 | 5.26 | 1.90 | 4.44 | 219 131 201 |
| 100.4 | 0.80 | 3.42 | 5.21 | 90 186 229 |
| 105.4 | 5.13 | 4.77 | 6.10 | 239 230 260 |
| 110.4 | 6.78 | 7.21 | 7.65 | 288 297 305 |
| 115.4 | 7.91 | 5.99 | 1.25 | 325 283 129 |
| 120.4 | 9.48 | -3.97 | 14.85 | 371 – 464 |
| 125.4 | -1.61 | 3.40 | 9.36 | – 231 384 |
| 130.4 | 1.84 | 3.71 | 3.00 | 177 251 226 |
| 135.4 | 3.13 | 4.20 | 3.97 | 239 277 270 |
| 140.4 | 3.76 | 4.50 | 4.42 | 272 298 295 |
| 145.4 | 4.17 | 4.75 | 4.73 | 297 317 316 |
| 150.4 | 4.49 | 4.99 | 5.00 | 319 336 336 |
| 155.4 | 4.80 | 5.31 | 5.32 | 340 358 358 |
| 160.4 | 5.37 | 8.52 | 7.01 | 372 468 425 |
| 165.4 | 5.55 | 6.11 | 5.94 | 390 409 403 |
| 170.4 | 5.21 | 6.09 | 8.69 | 389 421 502 |
| 175.4 | 5.30 | 5.54 | 5.36 | 404 413 406 |
| 180.4 | 5.45 | 4.89 | 5.57 | 421 399 426 |
| 185.4 | 5.81 | 5.54 | 6.05 | 447 437 456 |
| 190.4 | 6.20 | 6.12 | 6.51 | 474 471 486 |
| 195.4 | 6.72 | 6.67 | 7.12 | 507 505 521 |
| 200.4 | 7.51 | 7.49 | 8.08 | 549 548 570 |
| 205.4 | 9.00 | 9.06 | 10.00 | 616 618 649 |
| 210.4 | 14.01 | 16.40 | 17.49 | 788 852 880 |
| 215.4 | -18.44 | 8.56 | -77.23 | – 630 – |
| 220.4 | 1.47 | -69.11 | 2.79 | 267 – 368 |
| 225.4 | -21.35 | -2.01 | -11.82 | – – – |
| 230.4 | -20.93 | -19.70 | 0.51 | – – 165 |
| 235.4 | 12.98 | 2.87 | 3.75 | 848 399 456 |
| 240.4 | 0.68 | -2.02 | -0.55 | 198 – – |
| 245.4 | 1.83 | 0.68 | 0.85 | 332 202 227 |
| 250.4 | 2.55 | 1.56 | 1.77 | 400 313 333 |
| 255.4 | 3.22 | 2.07 | 2.36 | 458 367 393 |
| 260.4 | 5.19 | 2.45 | 3.04 | 593 408 454 |
| 265.4 | 15.05 | 5.57 | 16.71 | 1029 626 1085 |
| 270.4 | 2.20 | 2.65 | 2.23 | 401 440 404 |
| 275.4 | 2.75 | 2.85 | 2.68 | 457 465 451 |
| 280.4 | 3.01 | 2.99 | 2.90 | 487 485 478 |
| 285.4 | 3.18 | 3.10 | 3.06 | 509 503 499 |
| 290.4 | 3.31 | 3.20 | 3.17 | 529 519 517 |
| 295.4 | 3.41 | 3.27 | 3.27 | 546 534 534 |
| 300.4 | 3.50 | 3.34 | 3.35 | 562 549 550 |
| 305.4 | 3.57 | 3.40 | 3.41 | 577 563 564 |
| 310.4 | 3.63 | 3.45 | 3.47 | 592 576 579 |
| 315.4 | 3.69 | 3.49 | 3.53 | 605 590 592 |
| 320.4 | 3.73 | 3.54 | 3.57 | 619 602 606 |
| 325.4 | 3.78 | 3.57 | 3.61 | 632 615 619 |
| 330.4 | 3.81 | 3.61 | 3.65 | 645 627 631 |

Where some of the whole tensor's principal values are negative and others positive the crystal is hyperbolic, and guides light on cones. Here every such range over which the number of negative values stays the same is narrower than 3 cm⁻¹.

A flat face binds a surface polariton near where ε rises through −1, and a small sphere resonates where it rises through −2. Taking each axis as if it were isotropic, and leaving out crossings that lie within 1 cm⁻¹ of a mode with strength along that axis:

| Axis | ε = −1 (cm⁻¹) | ε = −2 (cm⁻¹) |
| --- | --- | --- |
| x | 64, 216, 229, 232 | 64, 229, 232, 237 |
| y | 231 | – |
| z | 229, 237 | 228, 240 |

With a break of under 0.5 cm⁻¹ taken as none, the widest band in which ε is under −1 is 235.7–238.3 cm⁻¹ along x, 220.1–224.0 cm⁻¹ along y and 215.2–217.3 cm⁻¹ along z. Such a band can end within 1 cm⁻¹ of a mode, and so at a crossing that the table leaves out.

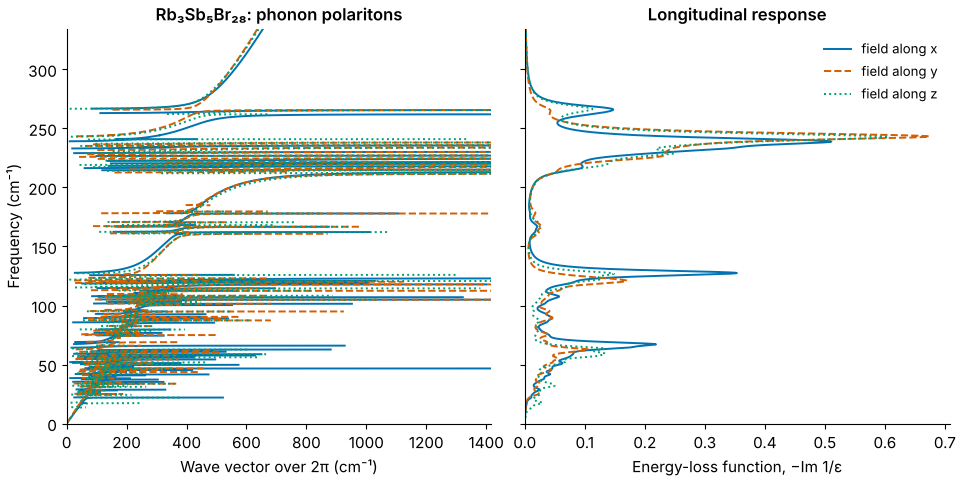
Left: the dispersion of light in polymorph S1 of Rb3Sb5Br28, without damping, for a field along each Cartesian axis. No wave travels where a curve is missing. Right: the energy-loss function with the assumed widths, which peaks at the longitudinal frequencies.

The widest ranges over which it is hyperbolic without a break, on a grid with steps of 0.06 cm⁻¹, are 225–236, 215–225 and 236–244 cm⁻¹.
